# The electronic properties of each polymorph of Zn5SbSe4SCl3

The nominal charges in Zn5SbSe4SCl3 are Zn +2, Sb +3, Se -2, S -2 and Cl -1. A search with a learned interatomic potential found its low states, of which a few were chosen to stand for the rest. The states were relaxed in DFT (VASP 6.6.1, r²SCAN+rVV10, PAW, a cutoff of 600 eV, no spin-orbit coupling and no U), keeping their symmetry. They were picked by the potential's energies, as the lowest states of the close polymorphs and of some unlike ones, with samples of the orderings, so some low states are left out. The relaxations used a coarser k-mesh than the final energies and bands. A structure is given by its space group, its conventional cell in Å and degrees, and one atom of each site, with its Wyckoff position and fractional coordinates. Wave vectors and meshes refer to the primitive cell that was calculated, which isn't always the one printed. An atom's neighbours are those within 1.2 times the distance of its nearest, with each distance scaled by the two atoms' covalent radii, and any within the sum of those radii.

The polymorphs in DFT, with the static energy of the lowest state calculated for each, in meV per atom above the lowest of all and then against the competing mixture:
F3: 0.0, +36.4
F2: +1.1, +37.5
F1: +1.4, +37.8
S318: +2.2, +38.7
S352: +3.2, +39.6
S469: +3.8, +40.2
S390: +4.4, +40.9
S460: +5.2, +41.7
S1198: +39.0, +75.5
In static DFT Zn5SbSe4SCl3 lies 36.4 meV/atom above ZnCl2, Sb2Se3, ZnS and ZnSe, which are DFT's lowest mixture of the solids that the potential put in a mixture at any temperature. With the potential's free energies shifted by DFT, the lowest polymorph with DFT and its free energy above the products in meV per atom are F3 at +35.8 at 100 K, F3 at +35.1 at 300 K, F3 at +34.1 at 450 K, F3 at +34.7 at 600 K and F3 at +66.6 at 900 K. On that basis, at 100, 300 and 450 K Zn5SbSe4SCl3 is unstable, and would split into Sb2Se3, ZnCl2, ZnS and ZnSe; at 600 and 900 K it is unstable, and would split into ZnS, ZnSe and SbCl3 gas.

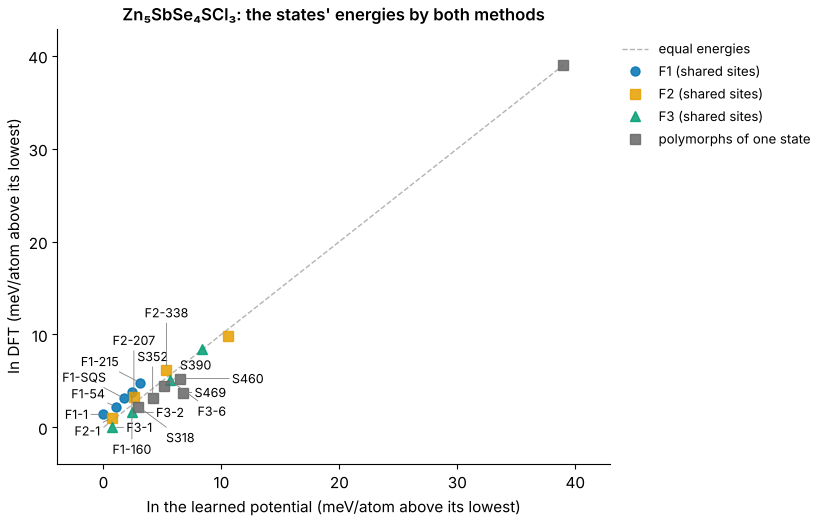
The static energies of the 19 states calculated in r²SCAN+rVV10 against the learned potential's, by polymorph. DFT puts F3-1 lowest, and the potential's lowest of these, F1-1, 1.4 meV/atom above it. After a common shift the two differ by 1.2 meV/atom, as a root mean square.

## Each polymorph's properties

Each polymorph has its own properties, averaged over its own orderings and no others. An ordering's share is the potential's, for all the orderings that it stands for, times the Boltzmann factor of what DFT changes in the energy of its cell. Where one ordering's DFT energy is rough, its polymorph keeps the potential's shares, and DFT moves no weight. An error of 1 meV per atom in a large cell is several kT, so DFT's shares can fall on one ordering by chance, and the average under the potential's own shares follows in brackets. The spread is that over the orderings. The polymorphs' properties are for static structures, with no thermal expansion and no shift of the gap by vibrations.

Polymorph F3 at 1050 K: F3-6 35%, F3-2 33%, F3-12 20%, F3-1 12%. That is 3.5 effective orderings, and the weights are the potential's.
volume: 24.65 Å³/atom, spread 0.10 (24.65)
r²SCAN+rVV10 gap: 1.922 eV, spread 0.025 (1.922)
r²SCAN+rVV10 direct gap: 1.922 eV, spread 0.025 (1.922)
gap in the hybrid: 2.919 eV, spread 0.031 (2.919)
mean inverse hole mass: -0.01 per electron mass, spread 0.19 (-0.01) (negative, so the band's curvature isn't resolved)
mean inverse electron mass: 3.11 per electron mass, spread 0.13 (3.11)
framework's ε∞: 5.29

Polymorph F3 at 1200 K: F3-6 36%, F3-2 31%, F3-12 23%, F3-1 10%. That is 3.5 effective orderings, and the weights are the potential's.
volume: 24.64 Å³/atom, spread 0.10 (24.64)
r²SCAN+rVV10 gap: 1.920 eV, spread 0.027 (1.920)
r²SCAN+rVV10 direct gap: 1.920 eV, spread 0.027 (1.920)
gap in the hybrid: 2.917 eV, spread 0.033 (2.917)
mean inverse hole mass: -0.03 per electron mass, spread 0.20 (-0.03) (negative, so the band's curvature isn't resolved)
mean inverse electron mass: 3.10 per electron mass, spread 0.14 (3.10)
framework's ε∞: 5.29

Polymorph F3 at 1500 K: F3-6 36%, F3-12 29%, F3-2 27%, F3-1 8.0%. That is 3.4 effective orderings, and the weights are the potential's.
volume: 24.64 Å³/atom, spread 0.10 (24.64)
r²SCAN+rVV10 gap: 1.918 eV, spread 0.029 (1.918)
r²SCAN+rVV10 direct gap: 1.918 eV, spread 0.029 (1.918)
gap in the hybrid: 2.913 eV, spread 0.036 (2.913)
mean inverse hole mass: -0.06 per electron mass, spread 0.21 (-0.06) (negative, so the band's curvature isn't resolved)
mean inverse electron mass: 3.08 per electron mass, spread 0.15 (3.08)
framework's ε∞: 5.29

Polymorph F3 at 1800 K: F3-6 36%, F3-12 34%, F3-2 24%, F3-1 6.7%. That is 3.3 effective orderings, and the weights are the potential's.
volume: 24.63 Å³/atom, spread 0.11 (24.63)
r²SCAN+rVV10 gap: 1.916 eV, spread 0.030 (1.916)
r²SCAN+rVV10 direct gap: 1.916 eV, spread 0.030 (1.916)
gap in the hybrid: 2.910 eV, spread 0.037 (2.910)
mean inverse hole mass: -0.08 per electron mass, spread 0.22 (-0.08) (negative, so the band's curvature isn't resolved)
mean inverse electron mass: 3.06 per electron mass, spread 0.15 (3.06)
framework's ε∞: 5.29

Polymorph F2 at 1050 K: F2-207 49%, F2-338 24%, F2-406 15%, F2-1 12%. That is 3.0 effective orderings, and the weights are the potential's.
volume: 23.82 Å³/atom, spread 0.12 (23.82)
r²SCAN+rVV10 gap: 1.593 eV, spread 0.063 (1.593)
r²SCAN+rVV10 direct gap: 1.633 eV, spread 0.089 (1.633)
gap in the hybrid: 2.457 eV, spread 0.048 (2.457)
mean inverse hole mass: 0.27 per electron mass, spread 0.07 (0.27)
mean inverse electron mass: 1.83 per electron mass, spread 0.62 (1.83)

Polymorph F2 at 1200 K: F2-207 42%, F2-338 25%, F2-406 24%, F2-1 9.1%. That is 3.3 effective orderings, and the weights are the potential's.
volume: 23.84 Å³/atom, spread 0.14 (23.84)
r²SCAN+rVV10 gap: 1.577 eV, spread 0.072 (1.577)
r²SCAN+rVV10 direct gap: 1.610 eV, spread 0.099 (1.610)
gap in the hybrid: 2.445 eV, spread 0.055 (2.445)
mean inverse hole mass: 0.25 per electron mass, spread 0.08 (0.25)
mean inverse electron mass: 1.99 per electron mass, spread 0.73 (1.99)

Polymorph F2 at 1500 K: F2-406 39%, F2-207 30%, F2-338 25%, F2-1 5.5%. That is 3.2 effective orderings, and the weights are the potential's.
volume: 23.89 Å³/atom, spread 0.16 (23.89)
r²SCAN+rVV10 gap: 1.549 eV, spread 0.081 (1.549)
r²SCAN+rVV10 direct gap: 1.573 eV, spread 0.106 (1.573)
gap in the hybrid: 2.423 eV, spread 0.061 (2.423)
mean inverse hole mass: 0.23 per electron mass, spread 0.09 (0.23)
mean inverse electron mass: 2.26 per electron mass, spread 0.81 (2.26)

Polymorph F2 at 1800 K: F2-406 51%, F2-338 23%, F2-207 23%, F2-1 3.6%. That is 2.8 effective orderings, and the weights are the potential's.
volume: 23.92 Å³/atom, spread 0.17 (23.92)
r²SCAN+rVV10 gap: 1.529 eV, spread 0.081 (1.529)
r²SCAN+rVV10 direct gap: 1.546 eV, spread 0.104 (1.546)
gap in the hybrid: 2.408 eV, spread 0.060 (2.408)
mean inverse hole mass: 0.21 per electron mass, spread 0.10 (0.21)
mean inverse electron mass: 2.47 per electron mass, spread 0.82 (2.47)

Polymorph F1 at 1050 K: F1-54 42%, F1-160 26%, F1-1 16%, F1-215 16%. That is 3.4 effective orderings, and DFT moved 5.8% of the weight.
volume: 23.49 Å³/atom, spread 0.07 (23.49)
r²SCAN+rVV10 gap: 1.562 eV, spread 0.015 (1.562)
r²SCAN+rVV10 direct gap: 1.674 eV, spread 0.064 (1.673)
gap in the hybrid: 2.420 eV, spread 0.030 (2.419)
mean inverse hole mass: 0.81 per electron mass, spread 0.23 (0.81)
mean inverse electron mass: 1.96 per electron mass, spread 0.19 (1.95)

Polymorph F1 at 1200 K: F1-54 39%, F1-160 26%, F1-215 20%, F1-1 15%. That is 3.5 effective orderings, and DFT moved 5.1% of the weight.
volume: 23.49 Å³/atom, spread 0.08 (23.50)
r²SCAN+rVV10 gap: 1.563 eV, spread 0.014 (1.563)
r²SCAN+rVV10 direct gap: 1.677 eV, spread 0.061 (1.677)
gap in the hybrid: 2.421 eV, spread 0.029 (2.421)
mean inverse hole mass: 0.83 per electron mass, spread 0.22 (0.82)
mean inverse electron mass: 1.94 per electron mass, spread 0.18 (1.94)

Polymorph F1 at 1500 K: F1-54 34%, F1-215 28%, F1-160 26%, F1-1 12%. That is 3.6 effective orderings, and DFT moved 4.3% of the weight.
volume: 23.50 Å³/atom, spread 0.08 (23.50)
r²SCAN+rVV10 gap: 1.564 eV, spread 0.013 (1.564)
r²SCAN+rVV10 direct gap: 1.682 eV, spread 0.057 (1.682)
gap in the hybrid: 2.423 eV, spread 0.027 (2.424)
mean inverse hole mass: 0.84 per electron mass, spread 0.20 (0.84)
mean inverse electron mass: 1.92 per electron mass, spread 0.17 (1.91)

Polymorph F1 at 1800 K: F1-215 34%, F1-54 30%, F1-160 26%, F1-1 10%. That is 3.5 effective orderings, and DFT moved 3.9% of the weight.
volume: 23.51 Å³/atom, spread 0.08 (23.51)
r²SCAN+rVV10 gap: 1.565 eV, spread 0.013 (1.565)
r²SCAN+rVV10 direct gap: 1.685 eV, spread 0.053 (1.685)
gap in the hybrid: 2.425 eV, spread 0.025 (2.425)
mean inverse hole mass: 0.85 per electron mass, spread 0.19 (0.85)
mean inverse electron mass: 1.90 per electron mass, spread 0.17 (1.90)

Polymorph S318, which is taken as one ordered structure:
volume: 24.73 Å³/atom
r²SCAN+rVV10 gap: 1.786 eV
r²SCAN+rVV10 direct gap: 1.786 eV
gap in the hybrid: 2.793 eV
mean inverse hole mass: -0.04 per electron mass (negative, so the band's curvature isn't resolved)
mean inverse electron mass: 2.81 per electron mass

Polymorph S352, which is taken as one ordered structure:
volume: 24.88 Å³/atom
r²SCAN+rVV10 gap: 1.929 eV
r²SCAN+rVV10 direct gap: 1.929 eV
gap in the hybrid: 2.942 eV
mean inverse hole mass: 0.33 per electron mass
mean inverse electron mass: 3.03 per electron mass

Polymorph S469, which is taken as one ordered structure:
volume: 23.78 Å³/atom
r²SCAN+rVV10 gap: 1.821 eV
r²SCAN+rVV10 direct gap: 1.837 eV
gap in the hybrid: 2.726 eV
mean inverse hole mass: 0.41 per electron mass
mean inverse electron mass: 1.87 per electron mass

Polymorph S390, which is taken as one ordered structure:
volume: 24.93 Å³/atom
r²SCAN+rVV10 gap: 1.936 eV
r²SCAN+rVV10 direct gap: 1.936 eV
gap in the hybrid: 2.949 eV
mean inverse hole mass: 0.28 per electron mass
mean inverse electron mass: 2.88 per electron mass

Polymorph S460, which is taken as one ordered structure:
volume: 24.61 Å³/atom
r²SCAN+rVV10 gap: 1.469 eV
r²SCAN+rVV10 direct gap: 1.469 eV
gap in the hybrid: 2.451 eV
mean inverse hole mass: -0.07 per electron mass (negative, so the band's curvature isn't resolved)
mean inverse electron mass: 2.02 per electron mass

Polymorph S1198, which is taken as one ordered structure:
volume: 26.05 Å³/atom
r²SCAN+rVV10 gap: 1.445 eV
r²SCAN+rVV10 direct gap: 1.671 eV
gap in the hybrid: 2.511 eV
mean inverse hole mass: 1.74 per electron mass
mean inverse electron mass: 0.68 per electron mass

The average r²SCAN+rVV10 gap of polymorph F1 at 300 K, as each ordering's share times its value:
F1-54: 0.5405 × 1.571 = 0.8489
F1-1: 0.4146 × 1.528 = 0.6337
F1-160: 0.0435 × 1.564 = 0.0680
F1-215: 0.0014 × 1.571 = 0.0021
The sum is 1.5527 over shares of 0.9999, which gives 1.553 eV.

The average r²SCAN+rVV10 gap of polymorph F1 at 900 K, as each ordering's share times its value:
F1-54: 0.4509 × 1.571 = 0.7081
F1-160: 0.2445 × 1.564 = 0.3825
F1-1: 0.1872 × 1.528 = 0.2861
F1-215: 0.1174 × 1.571 = 0.1844
The sum is 1.5611 over shares of 1.0000, which gives 1.561 eV.

The average r²SCAN+rVV10 gap of polymorph F2 at 900 K, as each ordering's share times its value:
F2-207: 0.5583 × 1.627 = 0.9086
F2-338: 0.2042 × 1.587 = 0.3241
F2-1: 0.1601 × 1.640 = 0.2625
F2-406: 0.0774 × 1.450 = 0.1122
The sum is 1.6074 over shares of 1.0000, which gives 1.607 eV.

The average r²SCAN+rVV10 gap of polymorph F3 at 300 K, as each ordering's share times its value:
F3-1: 0.5447 × 1.913 = 1.0417
F3-2: 0.3829 × 1.923 = 0.7365
F3-6: 0.0702 × 1.948 = 0.1368
F3-12: 0.0022 × 1.877 = 0.0042
The sum is 1.9192 over shares of 1.0000, which gives 1.919 eV.

The average r²SCAN+rVV10 gap of polymorph F3 at 900 K, as each ordering's share times its value:
F3-2: 0.3633 × 1.923 = 0.6988
F3-6: 0.3408 × 1.948 = 0.6638
F3-12: 0.1531 × 1.877 = 0.2874
F3-1: 0.1428 × 1.913 = 0.2731
The sum is 1.9231 over shares of 1.0000, which gives 1.923 eV.

The mean density of states of polymorph F1 at 300 K, per eV and atom, every 0.2 eV from -8 eV, with each ordering's valence top or Fermi level at 0:
0.04 0.07 0.82 0.86 2.70 4.07 4.13 3.83 1.39 0.24 0.18 0.26 0.30 0.34 0.59 0.55 0.37 0.53 0.54 0.57 0.73 0.71 0.75 0.75 0.79 0.97 1.13 1.10 0.86 0.62 0.63 0.60 0.57 0.51 0.45 0.51 0.36 0.24 0.19 0.13 0.07 0.00 0.00 0.00 0.00 0.00 0.00 0.01 0.06 0.08 0.12 0.22 0.25 0.21 0.23 0.32 0.32 0.36 0.55 0.54 0.60 0.64 0.46 0.53 0.39 0.35 0.35 0.41 0.35 0.45 0.57 0.58 0.53

The mean density of states of polymorph F1 at 900 K, per eV and atom, every 0.2 eV from -8 eV, with each ordering's valence top or Fermi level at 0:
0.04 0.06 0.81 0.81 2.61 4.20 4.13 3.87 1.37 0.25 0.18 0.22 0.31 0.37 0.59 0.54 0.36 0.53 0.56 0.55 0.74 0.68 0.77 0.76 0.80 0.96 1.13 1.08 0.87 0.63 0.60 0.60 0.58 0.53 0.48 0.51 0.36 0.24 0.17 0.12 0.07 0.00 0.00 0.00 0.00 0.00 0.00 0.01 0.06 0.07 0.14 0.21 0.24 0.22 0.22 0.29 0.32 0.39 0.56 0.51 0.60 0.64 0.50 0.54 0.40 0.32 0.32 0.40 0.37 0.46 0.58 0.56 0.53

The mean density of states of polymorph F2 at 300 K, per eV and atom, every 0.2 eV from -8 eV, with each ordering's valence top or Fermi level at 0:
0.06 0.07 0.49 0.65 2.25 3.59 4.28 4.17 2.11 0.41 0.14 0.21 0.38 0.39 0.50 0.61 0.47 0.40 0.53 0.48 0.61 0.67 0.79 0.77 0.93 1.00 1.05 1.04 0.87 0.66 0.70 0.51 0.59 0.55 0.54 0.47 0.39 0.23 0.27 0.14 0.07 0.00 0.00 0.00 0.00 0.00 0.00 0.00 0.06 0.06 0.04 0.29 0.32 0.11 0.14 0.26 0.32 0.29 0.55 0.48 0.65 0.71 0.57 0.56 0.51 0.28 0.26 0.38 0.37 0.57 0.54 0.53 0.52

The mean density of states of polymorph F2 at 900 K, per eV and atom, every 0.2 eV from -8 eV, with each ordering's valence top or Fermi level at 0:
0.06 0.06 0.46 0.59 2.01 3.68 4.33 4.34 2.15 0.41 0.13 0.18 0.38 0.41 0.52 0.61 0.46 0.40 0.52 0.48 0.60 0.66 0.77 0.80 0.92 0.97 1.05 1.05 0.87 0.68 0.72 0.52 0.59 0.58 0.56 0.48 0.38 0.26 0.24 0.13 0.07 0.00 0.00 0.00 0.00 0.00 0.00 0.01 0.07 0.05 0.05 0.27 0.31 0.13 0.14 0.27 0.30 0.30 0.51 0.48 0.63 0.74 0.56 0.58 0.49 0.28 0.26 0.38 0.38 0.55 0.55 0.53 0.52

The mean density of states of polymorph F3 at 300 K, per eV and atom, every 0.2 eV from -8 eV, with each ordering's valence top or Fermi level at 0:
0.00 0.00 0.00 0.02 0.74 2.54 3.13 4.20 3.63 2.91 0.72 0.14 0.27 0.32 0.65 0.47 0.40 0.26 0.30 0.55 0.59 0.80 0.67 0.81 0.91 0.83 0.84 0.95 1.05 0.82 0.75 0.76 0.78 0.69 0.57 0.51 0.45 0.34 0.26 0.30 0.09 0.00 0.00 0.00 0.00 0.00 0.00 0.00 0.00 0.01 0.07 0.03 0.02 0.28 0.38 0.41 0.32 0.28 0.41 0.47 0.48 0.48 0.44 0.50 0.58 0.48 0.26 0.41 0.55 0.58 0.57 0.55 0.48 0.50 0.59 0.58

The mean density of states of polymorph F3 at 900 K, per eV and atom, every 0.2 eV from -8 eV, with each ordering's valence top or Fermi level at 0:
0.00 0.00 0.00 0.01 0.52 2.32 3.26 4.22 3.75 2.93 0.83 0.14 0.23 0.34 0.63 0.49 0.39 0.31 0.26 0.53 0.61 0.73 0.72 0.80 0.89 0.85 0.86 0.93 0.98 0.84 0.75 0.74 0.79 0.75 0.60 0.50 0.47 0.35 0.26 0.28 0.12 0.00 0.00 0.00 0.00 0.00 0.00 0.00 0.00 0.01 0.06 0.03 0.02 0.27 0.36 0.36 0.37 0.31 0.35 0.49 0.55 0.41 0.47 0.51 0.57 0.48 0.28 0.43 0.51 0.52 0.55 0.57 0.54 0.49 0.59 0.53

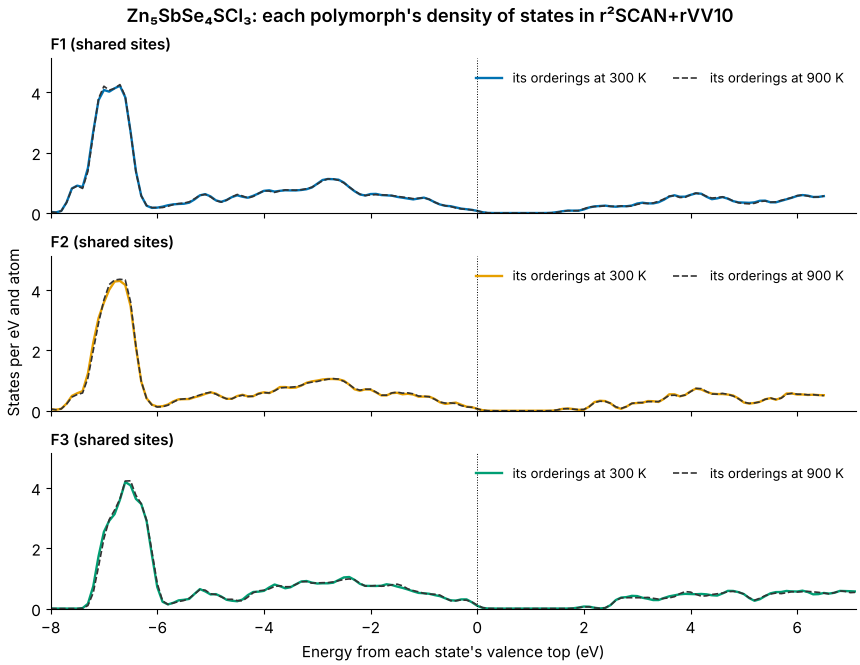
The density of states of F1, F2 and F3, the lowest 3 polymorphs in the potential at 300 K that have DFT. F1, F2 and F3 are each averaged over its own static orderings, as weighted at 300 and 900 K. Each state's valence top is put at 0, and each is smeared by 0.1 eV.
